# Isotope shifts of the vibrations: Sr6Ti3Ge2RuO18, polymorph F1

The nominal charges in Sr6Ti3Ge2RuO18 are Sr +2, Ti +4, Ge +4, Ru +4 and O -2.

## Ordering F1-2 (Cc)

It stands for 48% of the polymorph at 300 K. Its modes are its own, so what follows isn't averaged with other orderings.

The modes are from r²SCAN+rVV10 with a Hubbard U of 3.48 eV on Ru, in our DFT code. The log of the vibrations tells of the spins and the U.

Changing an isotope changes the masses and leaves the force constants alone, so the shifts show which atoms each line belongs to. The dynamical matrix was built again from the force constants that were calculated for the vibrations at Γ, with each of the elements below in turn given another mass, and modes were paired by the overlap of their eigenvectors. A star marks a pair whose squared overlap is under 0.7, where the new mass mixes neighbouring modes and the shift means little. The masses are physical constants.

| Element | Usual mass (amu) | Substituted mass (amu) |
| --- | --- | --- |
| O | 15.999 | 17.999 |
| Ti | 47.867 | 49.945 |
| Ge | 72.630 | 75.921 |
| Sr | 87.620 | 85.909 |

| cm⁻¹ | Symmetry | O's share (%), and shift with ¹⁸O (cm⁻¹) | Ti's share (%), and shift with ⁵⁰Ti (cm⁻¹) | Ge's share (%), and shift with ⁷⁶Ge (cm⁻¹) | Sr's share (%), and shift with ⁸⁶Sr (cm⁻¹) |
| --- | --- | --- | --- | --- | --- |
| 15.3 | A″ | 99, -0.87 | 0, 0.00 | 0, 0.00 | 1, 0.00 |
| 24.3 | A′ | 99, -1.38 | 0, 0.00 | 0, 0.00 | 1, 0.00 |
| 24.5 | A″ | 99, -1.39 | 0, 0.00 | 0, 0.00 | 1, 0.00 |
| 107.6 | A″ | 4, -0.25 | 6, -0.14 | 3, -0.06 | 88, 0.93 |
| 108.5 | A′ | 1, -0.08 | 6, -0.14 | 0, -0.01 | 93, 1.00 |
| 109.7 | A′ | 5, -0.39 | 8, -0.19 | 2, -0.06 | 84, 0.91 |
| 111.8 | A″ | 5, -0.34 | 5, -0.11 | 2, -0.04 | 88, 0.98 |
| 112.4 | A′ | 3, -0.22 | 6, -0.15 | 0, -0.01 | 91, 1.00 |
| 112.7 | A″ | 3, -0.23 | 8, -0.20 | 0, -0.01 | 88, 0.98 |
| 113.2 | A′ | 3, -0.22 | 5, -0.12 | 2, -0.05 | 90, 1.01 |
| 114.3 | A″ | 3, -0.26 | 4, -0.09 | 2, -0.05 | 90, 1.02 |
| 114.6 | A″ | 2, -0.14 | 5, -0.12 | 1, -0.01 | 92, 1.04 |
| 114.7 | A′ | 5, -0.34 | 5, -0.13 | 1, -0.03 | 89, 1.01 |
| 115.8 | A″ | 1, -0.11 | 4, -0.09 | 1, -0.03 | 93, 1.07 |
| 117.2 | A″ | 1, -0.08 | 5, -0.13 | 0, 0.00 | 94, 1.09 |
| 117.3 | A′ | 2, -0.13 | 2, -0.04 | 2, -0.04 | 95, 1.10 |
| 118.4 | A″ | 1, -0.11 | 6, -0.16 | 0, -0.01 | 92, 1.07 |
| 118.7 | A′ | 2, -0.15 | 4, -0.10 | 0, 0.00 | 94, 1.10 |
| 119.7 | A′ | 6, -0.50 | 0, -0.01 | 6, -0.15 | 85, 1.00 |
| 120.0 | A″ | 6, -0.45 | 4, -0.10 | 3, -0.08 | 85, 1.01 |
| 121.7 | A″ | 2, -0.13 | 6, -0.15 | 2, -0.05 | 89, 1.07 |
| 122.1 | A′ | 1, -0.12 | 6, -0.16 | 2, -0.05 | 90, 1.09 |
| 123.1 | A″ | 3, -0.20 | 1, -0.03 | 2, -0.05 | 93, 1.14 |
| 123.8 | A′ | 2, -0.15 | 5, -0.12 | 2, -0.05 | 91, 1.11 |
| 126.1 | A′ | 1, -0.05 | 1, -0.04 | 0, 0.00 | 97, 1.21 |
| 126.7 | A″ | 1, -0.07 | 2, -0.04 | 0, -0.01 | 97, 1.22 |
| 129.3 | A′ | 0, -0.03 | 9, -0.25 | 1, -0.02 | 89, 1.14 |
| 130.8 | A″ | 0, -0.04 | 9, -0.24 | 1, -0.03 | 89, 1.16 |
| 135.0 | A″ | 1, -0.07 | 0, -0.01 | 5, -0.14 | 92, 1.23 |
| 141.0 | A′ | 4, -0.36 | 2, -0.06 | 4, -0.12 | 82, 1.15 |
| 143.6 | A″ | 2, -0.23 | 1, -0.03 | 9, -0.29 | 86, 1.21 |
| 144.3 | A″ | 3, -0.32 | 1, -0.02 | 7, -0.22 | 86, 1.22 |
| 144.5 | A′ | 4, -0.42 | 1, -0.04 | 4, -0.13 | 84, 1.20 |
| 147.5 | A′ | 0, -0.03 | 0, -0.01 | 0, 0.00 | 99, 1.45 |
| 147.6 | A″ | 0, -0.03 | 0, 0.00 | 0, -0.01 | 99, 1.45 |
| 148.0 | A′ | 1, -0.09 | 0, 0.00 | 0, 0.00 | 99, 1.45 |
| 157.1 | A′ | 26, -2.74* | 4, -0.15 | 4, -0.13 | 54, 0.84 |
| 157.7 | A″ | 25, -2.37 | 4, -0.14 | 6, -0.22 | 57, 0.89 |
| 161.0 | A′ | 26, -1.98 | 4, -0.15 | 9, -0.33 | 57, 0.88 |
| 163.0 | A′ | 84, -8.04* | 1, -0.04 | 1, -0.03 | 13, 0.25 |
| 167.9 | A″ | 86, -8.26 | 0, -0.01 | 2, -0.07 | 11, 0.19 |
| 180.9 | A′ | 43, -6.19 | 15, -0.63 | 24, -1.07 | 7, 0.13 |
| 181.0 | A″ | 49, -5.46 | 5, -0.21 | 4, -0.19 | 17, 0.30 |
| 183.3 | A″ | 78, -9.11 | 4, -0.18 | 6, -0.31 | 6, 0.11 |
| 184.0 | A′ | 60, -6.74 | 1, -0.05 | 11, -0.49 | 15, 0.28 |
| 185.3 | A″ | 67, -7.14* | 6, -0.25 | 8, -0.33 | 4, 0.07 |
| 187.4 | A′ | 72, -8.17 | 7, -0.31 | 11, -0.66 | 8, 0.15 |
| 188.6 | A′ | 42, -4.28* | 18, -0.68 | 28, -1.06 | 5, 0.09 |
| 189.3 | A″ | 58, -6.67 | 9, -0.37 | 20, -0.90 | 3, 0.05 |
| 190.5 | A′ | 84, -9.28 | 2, -0.09 | 7, -0.36 | 5, 0.10 |
| 193.2 | A″ | 42, -7.21* | 14, -0.60 | 23, -1.08 | 5, 0.09 |
| 195.0 | A′ | 44, -4.94* | 21, -0.89 | 26, -1.14 | 5, 0.10 |
| 195.3 | A′ | 63, -7.20 | 14, -0.61 | 14, -0.54 | 4, 0.08 |
| 196.6 | A″ | 49, -4.56* | 23, -0.99 | 18, -0.75 | 5, 0.11 |
| 197.1 | A′ | 34, -3.69 | 20, -0.82 | 35, -1.46 | 4, 0.07 |
| 197.2 | A″ | 71, -6.71* | 14, -0.57 | 5, -0.20 | 7, 0.14 |
| 201.9 | A″ | 26, -2.90 | 19, -0.82 | 41, -1.82 | 3, 0.07 |
| 202.9 | A′ | 96, -10.60 | 2, -0.09 | 1, -0.04 | 1, 0.02 |
| 221.8 | A′ | 76, -9.90 | 12, -0.57 | 7, -0.33 | 3, 0.07 |
| 225.6 | A′ | 88, -12.29 | 2, -0.08 | 4, -0.31 | 2, 0.05 |
| 228.5 | A″ | 81, -11.88 | 4, -0.34* | 10, -1.07* | 3, 0.07 |
| 228.6 | A′ | 53, -6.30 | 5, -0.23 | 20, -0.94 | 8, 0.18 |
| 228.9 | A″ | 73, -10.29 | 11, -0.42* | 12, -0.31* | 4, 0.10 |
| 231.4 | A″ | 61, -6.57 | 7, -0.31 | 22, -0.87 | 7, 0.16 |
| 236.1 | A′ | 89, -12.72 | 1, -0.03 | 6, -0.47 | 1, 0.03 |
| 238.8 | A′ | 35, -4.46 | 3, -0.17 | 26, -1.25 | 11, 0.28 |
| 239.7 | A″ | 31, -4.75 | 4, -0.24 | 46, -2.44 | 12, 0.28 |
| 249.0 | A″ | 63, -8.94 | 26, -1.38 | 8, -0.43 | 3, 0.08 |
| 256.5 | A′ | 64, -9.54 | 28, -1.57 | 3, -0.16 | 4, 0.10 |
| 259.6 | A′ | 69, -10.97 | 16, -0.89 | 7, -0.42 | 2, 0.04 |
| 259.6 | A″ | 63, -10.86 | 12, -0.76 | 15, -1.68* | 3, 0.09 |
| 261.7 | A″ | 29, -2.90* | 9, -0.60 | 40, -1.68* | 4, 0.11 |
| 263.3 | A″ | 74, -11.62 | 14, -0.81 | 4, -0.23 | 2, 0.06 |
| 264.2 | A′ | 77, -12.18 | 15, -0.92 | 4, -0.30 | 3, 0.07 |
| 265.1 | A′ | 61, -9.06 | 23, -1.30 | 11, -0.57 | 3, 0.07 |
| 266.7 | A″ | 63, -11.11* | 22, -1.19 | 12, -0.52 | 3, 0.08 |
| 272.7 | A′ | 64, -10.52 | 23, -1.47 | 10, -0.69 | 3, 0.07 |
| 272.8 | A″ | 58, -9.03 | 24, -1.50 | 8, -0.49 | 3, 0.09 |
| 275.1 | A′ | 65, -10.54 | 19, -1.14 | 14, -0.84 | 2, 0.06 |
| 276.7 | A″ | 59, -10.08 | 30, -1.68 | 6, -0.36 | 3, 0.09 |
| 278.1 | A′ | 60, -9.87 | 31, -1.79 | 4, -0.22 | 3, 0.09 |
| 282.7 | A″ | 71, -12.04 | 15, -0.92 | 9, -0.66 | 1, 0.03 |
| 283.3 | A′ | 55, -9.91* | 19, -1.10 | 19, -1.17 | 1, 0.03 |
| 283.9 | A″ | 59, -9.29 | 26, -1.56 | 8, -0.38 | 2, 0.04 |
| 291.3 | A″ | 96, -15.84 | 1, -0.09 | 1, -0.08 | 0, 0.00 |
| 292.0 | A′ | 94, -14.40* | 2, -0.13 | 2, -0.16 | 0, 0.00 |
| 294.1 | A′ | 68, -11.11 | 12, -0.73 | 15, -0.97 | 1, 0.02 |
| 294.4 | A″ | 98, -16.50 | 2, -0.14 | 0, 0.00 | 0, 0.00 |
| 303.2 | A′ | 73, -12.77 | 17, -1.16 | 9, -0.58 | 1, 0.04 |
| 306.5 | A″ | 59, -10.85 | 30, -2.07 | 5, -0.36 | 2, 0.05 |
| 313.1 | A″ | 51, -9.94 | 9, -0.68 | 26, -1.81 | 1, 0.04 |
| 314.0 | A′ | 42, -7.55* | 4, -0.32 | 35, -2.40 | 1, 0.05 |
| 316.7 | A″ | 71, -13.05 | 16, -1.13 | 7, -0.46 | 1, 0.04 |
| 319.6 | A′ | 67, -13.65* | 16, -1.44 | 12, -0.82 | 1, 0.04 |
| 320.4 | A″ | 45, -9.51* | 49, -3.22 | 1, -0.09 | 4, 0.12 |
| 323.9 | A′ | 65, -12.99* | 28, -2.27* | 2, -0.14 | 2, 0.05 |
| 324.8 | A′ | 56, -9.38* | 29, -1.25* | 6, -0.41 | 2, 0.06 |
| 326.5 | A″ | 68, -11.31 | 9, -0.57 | 16, -1.12 | 1, 0.04 |
| 332.3 | A″ | 57, -11.38* | 33, -2.20 | 5, -0.37 | 2, 0.08 |
| 335.1 | A′ | 93, -17.10 | 5, -0.34 | 2, -0.15 | 1, 0.02 |
| 336.2 | A″ | 75, -13.85* | 16, -1.11 | 7, -0.51 | 2, 0.06 |
| 337.4 | A″ | 74, -13.72* | 18, -1.25 | 6, -0.43 | 1, 0.04 |
| 338.4 | A′ | 71, -14.38 | 23, -1.64 | 5, -0.36 | 1, 0.04 |
| 346.1 | A′ | 66, -12.25 | 21, -1.44 | 10, -0.73 | 1, 0.04 |
| 356.9 | A″ | 69, -14.68 | 16, -1.18 | 13, -1.02 | 1, 0.05 |
| 365.9 | A″ | 76, -16.23 | 8, -0.66 | 3, -0.26 | 2, 0.06 |
| 367.4 | A′ | 79, -16.51 | 5, -0.38 | 6, -0.44 | 2, 0.07 |
| 370.9 | A″ | 71, -14.03 | 8, -0.60 | 9, -0.79 | 2, 0.07 |
| 372.5 | A″ | 83, -18.64* | 8, -0.67 | 4, -0.24 | 2, 0.06 |
| 376.6 | A′ | 62, -13.46* | 12, -1.34 | 2, -0.24 | 1, 0.05 |
| 381.1 | A′ | 73, -20.48* | 17, -1.83 | 7, -0.74 | 1, 0.03 |
| 382.7 | A″ | 26, -7.51* | 44, -3.58 | 23, -1.97 | 1, 0.04 |
| 384.0 | A′ | 61, -7.64* | 21, -0.81* | 14, -1.04 | 1, 0.02 |
| 385.0 | A′ | 48, -17.68* | 29, -2.79* | 13, -1.13 | 0, 0.02 |
| 388.2 | A″ | 79, -18.54 | 15, -1.21 | 2, -0.12 | 1, 0.06 |
| 391.1 | A″ | 73, -18.12* | 14, -1.22 | 9, -0.78 | 2, 0.06 |
| 391.4 | A′ | 35, 0.99* | 37, -2.81 | 24, -2.07 | 1, 0.03 |
| 393.6 | A′ | 67, -19.59* | 25, -2.17 | 5, -0.32 | 3, 0.10 |
| 395.5 | A″ | 89, -19.02* | 3, -0.23 | 4, -0.34 | 1, 0.02 |
| 396.6 | A″ | 68, -15.97* | 24, -1.89 | 2, -0.15 | 2, 0.07 |
| 397.0 | A′ | 64, -16.53* | 25, -1.99 | 6, -0.48 | 2, 0.08 |
| 399.0 | A′ | 73, -11.66* | 19, -1.24 | 6, -0.44 | 1, 0.06 |
| 399.3 | A″ | 55, -9.17* | 28, -2.20 | 9, -0.67 | 2, 0.09 |
| 403.1 | A″ | 82, -18.48* | 12, -0.92 | 3, -0.27 | 1, 0.06 |
| 403.1 | A′ | 72, -19.18* | 17, -1.38 | 5, -0.40 | 1, 0.04 |
| 405.0 | A′ | 84, -17.89* | 10, -0.72 | 5, -0.44 | 1, 0.04 |
| 406.9 | A″ | 75, -14.72* | 16, -1.27 | 7, -0.56 | 1, 0.06 |
| 411.5 | A′ | 48, -10.06 | 33, -2.74 | 14, -1.21 | 3, 0.13 |
| 442.6 | A′ | 97, -24.61 | 2, -0.15 | 1, -0.11 | 0, 0.01 |
| 444.5 | A″ | 95, -24.34 | 2, -0.22 | 2, -0.16 | 0, 0.02 |
| 445.9 | A′ | 97, -24.66 | 2, -0.18 | 1, -0.06 | 0, 0.01 |
| 460.9 | A″ | 84, -21.75 | 3, -0.31 | 10, -0.96 | 1, 0.06 |
| 477.3 | A′ | 83, -22.44 | 11, -1.09 | 5, -0.47 | 1, 0.03 |
| 479.3 | A″ | 75, -18.91* | 19, -1.84 | 4, -0.39 | 2, 0.08 |
| 483.9 | A′ | 97, -26.63 | 3, -0.26 | 0, -0.03 | 0, 0.01 |
| 484.4 | A′ | 92, -25.18 | 5, -0.54 | 2, -0.17 | 0, 0.02 |
| 484.5 | A″ | 88, -24.88* | 7, -0.78 | 4, -0.44 | 1, 0.03 |
| 485.2 | A″ | 94, -27.29* | 5, -0.48 | 1, -0.09 | 0, 0.02 |
| 491.1 | A′ | 74, -20.00 | 17, -1.67 | 5, -0.50 | 1, 0.06 |
| 492.5 | A″ | 82, -22.74 | 13, -1.39 | 3, -0.32 | 1, 0.04 |
| 496.1 | A″ | 74, -20.11 | 20, -1.99 | 5, -0.68 | 1, 0.07 |
| 496.9 | A″ | 83, -23.49 | 11, -1.14 | 5, -0.32 | 1, 0.04 |
| 497.5 | A′ | 68, -18.67 | 20, -2.05 | 10, -1.04 | 1, 0.06 |
| 501.6 | A′ | 66, -18.30 | 21, -2.15 | 11, -1.19 | 1, 0.04 |
| 505.0 | A″ | 68, -19.69 | 20, -2.02 | 8, -0.88 | 1, 0.05 |
| 516.8 | A″ | 87, -23.69 | 8, -0.75 | 4, -0.39 | 1, 0.04 |
| 524.7 | A″ | 91, -26.44 | 5, -0.56 | 2, -0.25 | 1, 0.03 |
| 530.2 | A′ | 97, -29.04 | 1, -0.09 | 0, -0.04 | 0, 0.01 |
| 533.8 | A′ | 95, -28.81 | 2, -0.25 | 0, -0.04 | 0, 0.02 |
| 577.8 | A′ | 97, -31.89 | 2, -0.28 | 0, 0.00 | 0, 0.00 |
| 582.3 | A″ | 94, -31.40 | 1, -0.13 | 0, -0.02 | 0, 0.01 |
| 586.9 | A″ | 95, -31.90 | 1, -0.17 | 0, -0.04 | 0, 0.00 |
| 590.8 | A″ | 99, -33.32 | 1, -0.09 | 0, -0.03 | 0, 0.00 |
| 590.9 | A′ | 95, -32.02 | 1, -0.17 | 0, -0.02 | 0, 0.01 |
| 595.8 | A′ | 97, -32.95 | 1, -0.17 | 0, -0.02 | 0, 0.00 |
| 601.6 | A″ | 97, -33.18 | 1, -0.14 | 0, -0.01 | 0, 0.01 |
| 602.5 | A′ | 97, -33.42 | 1, -0.17 | 0, -0.03 | 0, 0.00 |
| 605.6 | A′ | 97, -33.31 | 1, -0.12 | 0, -0.05 | 0, 0.01 |
| 607.1 | A″ | 97, -33.48 | 1, -0.11 | 0, -0.03 | 0, 0.00 |
| 609.6 | A′ | 98, -34.13 | 1, -0.08 | 0, -0.03 | 0, 0.00 |
| 611.6 | A′ | 97, -33.78 | 1, -0.10 | 1, -0.07 | 0, 0.00 |
| 614.9 | A″ | 97, -33.87 | 1, -0.18 | 0, -0.03 | 0, 0.00 |
| 626.0 | A″ | 97, -34.59 | 0, -0.04 | 0, -0.04 | 0, 0.00 |
| 641.4 | A′ | 98, -35.78 | 1, -0.16 | 0, -0.01 | 0, 0.00 |
| 662.0 | A″ | 97, -36.57 | 2, -0.21 | 1, -0.12 | 0, 0.00 |
| 688.7 | A′ | 97, -38.07 | 2, -0.25 | 0, -0.03 | 0, 0.00 |
| 780.6 | A′ | 96, -42.63 | 4, -0.61 | 0, 0.00 | 0, 0.03 |
| 781.5 | A″ | 95, -42.41 | 4, -0.70 | 0, -0.01 | 0, 0.03 |
| 791.5 | A″ | 94, -42.33 | 6, -0.94 | 0, -0.01 | 0, 0.03 |
| 798.6 | A′ | 96, -43.80 | 3, -0.55 | 0, -0.02 | 0, 0.02 |
| 811.1 | A′ | 97, -44.80 | 0, -0.03 | 1, -0.18 | 0, 0.02 |
| 813.9 | A″ | 97, -45.32 | 0, -0.04 | 1, -0.26 | 0, 0.02 |
| 820.2 | A′ | 96, -45.10 | 1, -0.14 | 1, -0.13 | 0, 0.02 |
| 823.0 | A″ | 96, -45.11 | 2, -0.44 | 1, -0.16 | 0, 0.02 |
| 824.5 | A″ | 94, -44.33 | 0, -0.06 | 3, -0.47 | 0, 0.02 |
| 836.0 | A″ | 93, -44.09 | 6, -1.02 | 0, -0.08 | 0, 0.02 |
| 857.8 | A′ | 98, -48.21 | 1, -0.26 | 0, 0.00 | 0, 0.01 |

For a small change of mass, or a mode that the element dominates, and unless the mode mixes with a near one of its own symmetry, a shift is close to ω[√(1 − s(1 − m/m′)) − 1], where m and m′ are the two masses and s is the element's share of the kinetic energy. That is exact for a diatomic molecule, and for any mode to first order in the change of mass. For the mode at 858 cm⁻¹ (A′) with ¹⁸O that is 857.8 × [√(1 − 0.984 × 0.1111) − 1] = -48.26 cm⁻¹, against -48.21 from the whole matrix. The shifts are harmonic, and leave out the change of volume and the disorder of a mixture of isotopes.

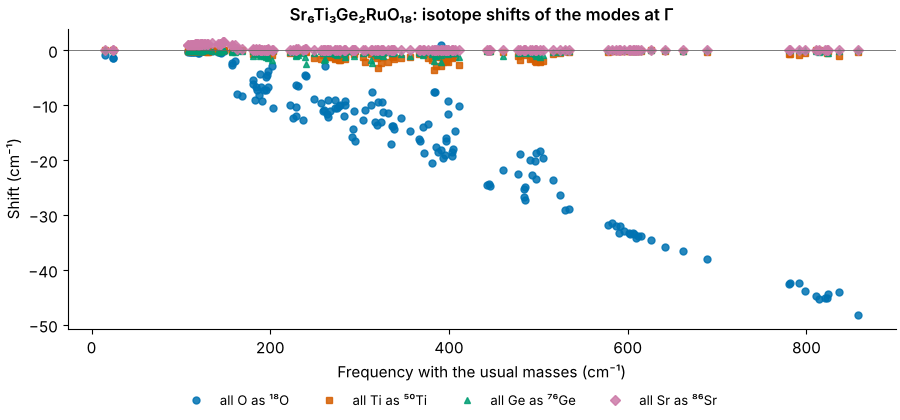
How far each real mode at Γ of ordering F1-2 (Cc) moves when all atoms of one element are given another isotope's mass.

## Ordering F1-1 (P1)

It stands for 45% of the polymorph at 300 K. Its modes are its own, so what follows isn't averaged with other orderings.

The modes are from r²SCAN+rVV10 with a Hubbard U of 3.48 eV on Ru, in our DFT code. The log of the vibrations tells of the spins and the U.

Changing an isotope changes the masses and leaves the force constants alone, so the shifts show which atoms each line belongs to. The dynamical matrix was built again from the force constants that were calculated for the vibrations at Γ, with each of the elements below in turn given another mass, and modes were paired by the overlap of their eigenvectors. A star marks a pair whose squared overlap is under 0.7, where the new mass mixes neighbouring modes and the shift means little. The masses are physical constants.

| Element | Usual mass (amu) | Substituted mass (amu) |
| --- | --- | --- |
| O | 15.999 | 17.999 |
| Ti | 47.867 | 49.945 |
| Ge | 72.630 | 75.921 |
| Sr | 87.620 | 85.909 |

| cm⁻¹ | Symmetry | O's share (%), and shift with ¹⁸O (cm⁻¹) | Ti's share (%), and shift with ⁵⁰Ti (cm⁻¹) | Ge's share (%), and shift with ⁷⁶Ge (cm⁻¹) | Sr's share (%), and shift with ⁸⁶Sr (cm⁻¹) |
| --- | --- | --- | --- | --- | --- |
| 12.3 | A | 100, -0.70 | 0, 0.00 | 0, 0.00 | 0, 0.00 |
| 25.7 | A | 99, -1.46 | 0, 0.00 | 0, 0.00 | 1, 0.00 |
| 27.3 | A | 99, -1.55 | 0, 0.00 | 0, 0.00 | 1, 0.00 |
| 108.1 | A | 5, -0.35 | 8, -0.19 | 2, -0.04 | 85, 0.90 |
| 109.4 | A | 3, -0.23 | 6, -0.15 | 1, -0.03 | 89, 0.96 |
| 109.9 | A | 4, -0.27 | 6, -0.15 | 2, -0.05 | 88, 0.95 |
| 112.0 | A | 3, -0.22 | 6, -0.16 | 1, -0.03 | 89, 0.99 |
| 112.4 | A | 4, -0.28 | 7, -0.17 | 2, -0.04 | 88, 0.97 |
| 112.7 | A | 1, -0.10 | 4, -0.09 | 0, -0.01 | 94, 1.05 |
| 113.0 | A | 3, -0.19 | 4, -0.11 | 2, -0.04 | 91, 1.02 |
| 113.8 | A | 4, -0.27 | 7, -0.18 | 0, -0.01 | 89, 1.00 |
| 114.2 | A | 3, -0.23 | 4, -0.10 | 1, -0.03 | 91, 1.03 |
| 115.2 | A | 1, -0.11 | 2, -0.04 | 1, -0.03 | 96, 1.09 |
| 115.5 | A | 2, -0.18 | 3, -0.09 | 1, -0.03 | 92, 1.05 |
| 116.2 | A | 1, -0.09 | 3, -0.08 | 1, -0.01 | 95, 1.09 |
| 116.7 | A | 2, -0.15 | 5, -0.11 | 0, 0.00 | 93, 1.08 |
| 117.4 | A | 1, -0.05 | 7, -0.18 | 1, -0.02 | 92, 1.07 |
| 118.9 | A | 6, -0.49 | 2, -0.05 | 4, -0.12 | 86, 1.01 |
| 119.5 | A | 3, -0.11* | 3, -0.07 | 2, -0.05 | 91, 1.08 |
| 119.8 | A | 7, -0.63* | 1, -0.03 | 5, -0.13 | 83, 0.99 |
| 122.2 | A | 3, -0.21 | 1, -0.04 | 2, -0.05 | 93, 1.12 |
| 123.9 | A | 2, -0.19 | 1, -0.04 | 1, -0.02 | 93, 1.15 |
| 124.5 | A | 1, -0.05 | 6, -0.15 | 1, -0.02 | 93, 1.14 |
| 125.5 | A | 1, -0.08 | 9, -0.24 | 1, -0.02 | 89, 1.10 |
| 125.7 | A | 1, -0.12 | 10, -0.28 | 2, -0.05 | 85, 1.05 |
| 126.9 | A | 1, -0.05 | 2, -0.06 | 0, 0.00 | 97, 1.22 |
| 127.6 | A | 0, -0.04 | 2, -0.05 | 0, 0.00 | 97, 1.23 |
| 129.7 | A | 1, -0.05 | 10, -0.27 | 1, -0.04 | 88, 1.13 |
| 133.1 | A | 2, -0.14 | 1, -0.02 | 3, -0.09 | 90, 1.19 |
| 142.3 | A | 2, -0.23 | 1, -0.04 | 7, -0.23 | 85, 1.20 |
| 142.7 | A | 2, -0.24 | 1, -0.03 | 6, -0.18 | 86, 1.21 |
| 145.0 | A | 3, -0.34 | 1, -0.03 | 6, -0.20 | 85, 1.22 |
| 146.2 | A | 4, -0.37 | 1, -0.03 | 5, -0.18 | 86, 1.24 |
| 147.5 | A | 0, -0.03 | 0, -0.01 | 0, 0.00 | 99, 1.45 |
| 147.7 | A | 0, -0.03 | 0, 0.00 | 0, -0.01 | 99, 1.45 |
| 147.9 | A | 0, -0.03 | 0, 0.00 | 0, 0.00 | 99, 1.45 |
| 157.8 | A | 25, -2.42 | 4, -0.14 | 7, -0.24 | 56, 0.88 |
| 158.1 | A | 25, -2.37 | 4, -0.14 | 7, -0.25 | 57, 0.90 |
| 160.2 | A | 24, -2.31 | 4, -0.15 | 7, -0.27 | 58, 0.92 |
| 168.6 | A | 85, -8.24 | 0, -0.01 | 1, -0.05 | 11, 0.19 |
| 169.6 | A | 87, -8.39 | 1, -0.02 | 1, -0.05 | 11, 0.18 |
| 179.8 | A | 57, -7.35 | 9, -0.47 | 18, -0.96 | 8, 0.14 |
| 181.3 | A | 40, -5.10* | 17, -0.61 | 26, -0.93 | 6, 0.12 |
| 183.6 | A | 59, -5.68* | 4, -0.20 | 8, -0.35 | 13, 0.24 |
| 184.1 | A | 75, -9.09 | 6, -0.22 | 3, -0.11 | 6, 0.11 |
| 184.6 | A | 64, -7.69* | 3, -0.10 | 8, -0.35 | 12, 0.23 |
| 187.3 | A | 79, -8.34* | 6, -0.25 | 6, -0.36 | 7, 0.13 |
| 188.4 | A | 67, -7.57 | 8, -0.32 | 13, -0.48 | 5, 0.09 |
| 189.4 | A | 52, -5.07* | 8, -0.34 | 14, -0.70 | 7, 0.13 |
| 191.9 | A | 70, -9.15* | 8, -0.44* | 11, -0.69* | 6, 0.11 |
| 192.3 | A | 43, -5.41* | 17, -0.72* | 24, -1.19 | 3, 0.07 |
| 192.7 | A | 55, -3.57* | 16, -0.55 | 19, -0.54* | 5, 0.10 |
| 193.6 | A | 74, -8.83* | 8, -0.33 | 7, -0.26 | 7, 0.14 |
| 195.6 | A | 28, -3.36 | 21, -0.91 | 21, -1.04 | 4, 0.08 |
| 196.8 | A | 44, -4.86 | 19, -0.81 | 32, -1.41 | 3, 0.06 |
| 197.4 | A | 33, -3.85 | 20, -0.83 | 37, -1.45 | 5, 0.10 |
| 199.8 | A | 48, -4.82* | 21, -0.91 | 24, -0.99 | 3, 0.06 |
| 205.0 | A | 97, -11.69* | 2, -0.06 | 1, -0.05 | 0, 0.01 |
| 222.1 | A | 74, -9.87 | 11, -0.52 | 7, -0.35 | 4, 0.09 |
| 224.3 | A | 88, -12.29 | 3, -0.21 | 3, -0.24 | 2, 0.05 |
| 225.6 | A | 63, -8.66* | 11, -0.46 | 10, -0.50 | 5, 0.12 |
| 228.7 | A | 47, -5.90 | 7, -0.34 | 33, -1.65 | 9, 0.21 |
| 230.1 | A | 93, -12.55 | 3, -0.15 | 3, -0.17 | 1, 0.03 |
| 232.7 | A | 77, -7.28* | 4, -0.25 | 12, -0.71 | 3, 0.08 |
| 233.2 | A | 86, -13.27* | 3, -0.13 | 7, -0.17 | 2, 0.06 |
| 237.6 | A | 28, -3.92* | 6, -0.34 | 36, -1.95 | 12, 0.29 |
| 238.3 | A | 35, -6.09* | 5, -0.28 | 39, -2.02 | 11, 0.27 |
| 251.0 | A | 62, -8.78 | 27, -1.44 | 8, -0.45 | 3, 0.08 |
| 253.8 | A | 59, -9.33 | 21, -1.18 | 13, -1.01 | 4, 0.10 |
| 258.4 | A | 52, -8.25* | 14, -0.79 | 28, -1.54 | 4, 0.09 |
| 260.1 | A | 70, -11.25* | 14, -0.82 | 12, -0.60 | 3, 0.07 |
| 261.7 | A | 66, -10.44 | 20, -1.15 | 9, -0.69* | 3, 0.08 |
| 262.2 | A | 59, -10.75* | 15, -0.80 | 13, -0.69* | 2, 0.06 |
| 264.5 | A | 55, -6.12* | 10, -0.57 | 25, -1.23 | 2, 0.06 |
| 267.0 | A | 68, -10.92 | 16, -0.96 | 11, -0.64 | 2, 0.05 |
| 269.6 | A | 61, -9.54 | 26, -1.60 | 8, -0.46 | 3, 0.09 |
| 271.5 | A | 59, -8.09* | 23, -1.37 | 11, -0.87 | 2, 0.07 |
| 272.4 | A | 64, -11.25* | 19, -1.07 | 12, -0.48 | 3, 0.09 |
| 276.2 | A | 59, -9.96 | 29, -1.77 | 8, -0.54 | 3, 0.09 |
| 278.5 | A | 59, -9.80 | 27, -1.72 | 10, -0.65 | 3, 0.09 |
| 279.5 | A | 58, -9.67 | 31, -1.71 | 7, -0.35 | 3, 0.08 |
| 282.6 | A | 60, -9.69 | 17, -0.99 | 16, -1.00 | 1, 0.04 |
| 287.7 | A | 66, -13.41* | 14, -0.88 | 17, -1.14 | 1, 0.02 |
| 289.7 | A | 84, -13.56* | 8, -0.52 | 7, -0.46 | 1, 0.02 |
| 290.9 | A | 98, -16.28* | 1, -0.07 | 1, -0.06 | 0, 0.00 |
| 292.2 | A | 90, -13.88* | 3, -0.02* | 6, -0.30 | 0, 0.01 |
| 293.7 | A | 72, -13.41* | 22, -2.03* | 4, -0.20 | 2, 0.05 |
| 295.7 | A | 75, -10.69* | 18, -0.69 | 4, -0.29 | 1, 0.04 |
| 301.7 | A | 56, -9.83* | 22, -1.42 | 17, -1.23 | 1, 0.04 |
| 305.2 | A | 68, -11.97* | 14, -0.99 | 13, -0.81 | 1, 0.04 |
| 309.9 | A | 67, -12.37 | 16, -1.18 | 11, -0.77 | 2, 0.06 |
| 313.6 | A | 57, -10.53 | 29, -2.02 | 8, -0.79 | 3, 0.08 |
| 314.9 | A | 53, -10.30* | 7, -0.39 | 19, -1.03 | 2, 0.05 |
| 319.1 | A | 58, -10.66 | 22, -1.77 | 9, -0.57 | 2, 0.05 |
| 320.3 | A | 63, -13.02* | 16, -1.10 | 9, -0.60 | 1, 0.04 |
| 323.4 | A | 76, -13.73* | 13, -0.96 | 3, -0.18 | 1, 0.03 |
| 326.5 | A | 57, -10.21* | 32, -2.38 | 2, -0.18 | 2, 0.06 |
| 327.3 | A | 74, -14.43* | 19, -1.02 | 3, -0.16 | 1, 0.04 |
| 329.4 | A | 67, -12.70* | 27, -1.71 | 3, -0.19 | 1, 0.05 |
| 332.9 | A | 77, -13.76* | 13, -0.95 | 2, -0.16 | 1, 0.03 |
| 335.4 | A | 75, -14.53 | 16, -1.11 | 7, -0.52 | 1, 0.03 |
| 341.3 | A | 68, -13.42 | 22, -1.52 | 4, -0.32 | 1, 0.04 |
| 343.1 | A | 65, -10.99* | 23, -1.51 | 3, -0.24 | 1, 0.04 |
| 345.9 | A | 72, -15.07* | 13, -0.91 | 10, -0.75 | 1, 0.04 |
| 349.5 | A | 65, -12.34 | 19, -1.30 | 3, -0.23 | 1, 0.04 |
| 368.5 | A | 74, -15.93 | 10, -0.78 | 12, -1.06 | 2, 0.08 |
| 369.4 | A | 74, -13.43* | 8, -0.70 | 14, -1.24 | 2, 0.06 |
| 370.5 | A | 79, -19.35* | 11, -0.89 | 7, -0.49 | 2, 0.06 |
| 372.3 | A | 67, -14.50 | 15, -1.08 | 13, -0.97 | 3, 0.10 |
| 374.6 | A | 71, -13.97* | 8, -0.90 | 14, -1.22 | 2, 0.06 |
| 375.5 | A | 83, -20.13* | 9, -0.62 | 6, -0.36 | 1, 0.02 |
| 379.8 | A | 69, -15.78 | 15, -1.22 | 8, -0.72 | 2, 0.06 |
| 383.7 | A | 32, -7.70* | 40, -3.18 | 19, -1.65 | 1, 0.02 |
| 387.7 | A | 67, -19.46* | 20, -0.99 | 7, -0.02* | 1, 0.05 |
| 388.6 | A | 25, -3.38* | 46, -4.37* | 22, -2.33* | 1, 0.03 |
| 388.7 | A | 19, -2.32* | 47, -3.64 | 24, -1.98 | 0, 0.01 |
| 393.3 | A | 74, -18.77* | 17, -1.44 | 4, -0.34 | 2, 0.06 |
| 394.9 | A | 59, -14.24* | 31, -2.57 | 5, -0.45 | 3, 0.13 |
| 396.0 | A | 79, -17.50* | 14, -0.85* | 3, -0.23 | 1, 0.05 |
| 396.3 | A | 66, -16.30* | 21, -1.95 | 5, -0.40 | 2, 0.08 |
| 397.4 | A | 88, -20.77* | 5, -0.21* | 4, -0.34 | 1, 0.02 |
| 398.7 | A | 73, -15.40* | 16, -1.56* | 6, -0.49 | 1, 0.05 |
| 400.3 | A | 66, -12.02* | 22, -1.53 | 4, -0.32 | 2, 0.07 |
| 402.2 | A | 84, -19.73* | 9, -0.83* | 5, -0.38 | 1, 0.04 |
| 402.9 | A | 74, -12.05* | 18, -1.33* | 5, -0.42 | 2, 0.07 |
| 404.1 | A | 80, -18.56* | 12, -0.96 | 4, -0.35 | 1, 0.04 |
| 405.2 | A | 80, -15.98* | 13, -1.02 | 5, -0.44 | 1, 0.05 |
| 411.7 | A | 49, -10.23 | 32, -2.66 | 15, -1.24 | 3, 0.14 |
| 442.6 | A | 97, -24.50 | 2, -0.22 | 1, -0.05 | 0, 0.02 |
| 445.1 | A | 98, -24.90 | 1, -0.13 | 0, -0.04 | 0, 0.01 |
| 445.6 | A | 98, -24.94 | 1, -0.12 | 0, -0.02 | 0, 0.01 |
| 465.8 | A | 85, -22.00 | 3, -0.31 | 10, -1.02 | 1, 0.05 |
| 474.0 | A | 84, -22.47 | 11, -1.07 | 3, -0.28 | 1, 0.04 |
| 478.4 | A | 78, -20.48* | 14, -1.39 | 6, -0.69 | 1, 0.04 |
| 480.2 | A | 83, -24.82* | 11, -1.11 | 4, -0.43 | 1, 0.04 |
| 483.0 | A | 80, -23.62* | 14, -1.43 | 4, -0.45 | 1, 0.05 |
| 486.1 | A | 91, -25.12* | 6, -0.72 | 2, -0.22 | 1, 0.03 |
| 488.3 | A | 85, -21.82* | 12, -1.18 | 2, -0.19 | 1, 0.05 |
| 488.8 | A | 92, -25.60* | 5, -0.60 | 2, -0.18 | 0, 0.02 |
| 491.8 | A | 80, -20.98 | 15, -1.34 | 4, -0.43 | 1, 0.05 |
| 493.3 | A | 80, -20.97 | 15, -1.38 | 3, -0.28 | 1, 0.05 |
| 499.7 | A | 69, -18.82* | 20, -2.01 | 9, -0.98 | 1, 0.06 |
| 502.2 | A | 76, -21.66* | 16, -1.64 | 7, -0.73 | 1, 0.05 |
| 503.0 | A | 74, -20.74 | 17, -1.79 | 7, -0.76 | 1, 0.05 |
| 507.2 | A | 71, -20.63 | 17, -1.79 | 10, -1.07 | 1, 0.04 |
| 520.8 | A | 92, -25.88 | 4, -0.42 | 3, -0.27 | 1, 0.03 |
| 528.1 | A | 94, -28.07 | 2, -0.24 | 1, -0.16 | 0, 0.02 |
| 533.2 | A | 92, -27.53 | 3, -0.35 | 1, -0.15 | 0, 0.02 |
| 534.8 | A | 93, -27.95 | 3, -0.28 | 1, -0.07 | 0, 0.02 |
| 575.7 | A | 93, -30.57 | 1, -0.11 | 0, -0.03 | 0, 0.01 |
| 584.3 | A | 95, -31.81 | 2, -0.27 | 0, -0.01 | 0, 0.01 |
| 587.6 | A | 96, -32.11 | 2, -0.24 | 0, -0.02 | 0, 0.01 |
| 591.5 | A | 97, -32.76 | 2, -0.21 | 0, -0.02 | 0, 0.00 |
| 595.9 | A | 98, -33.29 | 1, -0.14 | 0, -0.04 | 0, 0.01 |
| 598.2 | A | 97, -33.10 | 1, -0.14 | 0, -0.02 | 0, 0.00 |
| 598.8 | A | 97, -33.34 | 1, -0.07 | 0, -0.05 | 0, 0.00 |
| 602.4 | A | 96, -32.96 | 2, -0.21 | 0, -0.03 | 0, 0.00 |
| 603.4 | A | 97, -33.30 | 1, -0.14 | 0, -0.04 | 0, 0.00 |
| 607.8 | A | 97, -33.68 | 1, -0.09 | 0, -0.04 | 0, 0.00 |
| 611.7 | A | 96, -33.77 | 1, -0.08 | 0, -0.04 | 0, 0.00 |
| 615.1 | A | 98, -34.38 | 0, -0.06 | 1, -0.07 | 0, 0.00 |
| 617.0 | A | 97, -33.87 | 1, -0.18 | 0, -0.03 | 0, 0.00 |
| 623.4 | A | 98, -34.71 | 1, -0.16 | 0, -0.02 | 0, 0.00 |
| 627.5 | A | 97, -34.60 | 2, -0.25 | 0, -0.03 | 0, 0.00 |
| 668.7 | A | 97, -37.03 | 1, -0.20 | 0, -0.07 | 0, 0.00 |
| 679.1 | A | 97, -37.66 | 2, -0.22 | 0, -0.04 | 0, 0.00 |
| 780.1 | A | 95, -42.38 | 4, -0.69 | 0, -0.01 | 0, 0.03 |
| 785.2 | A | 95, -42.68 | 4, -0.67 | 0, -0.01 | 0, 0.03 |
| 793.0 | A | 95, -43.02 | 4, -0.72 | 0, -0.01 | 0, 0.03 |
| 808.4 | A | 97, -44.66 | 0, -0.04 | 1, -0.18 | 0, 0.02 |
| 809.2 | A | 97, -44.77 | 0, -0.06 | 1, -0.20 | 0, 0.02 |
| 816.1 | A | 94, -43.94 | 5, -0.86 | 0, -0.09 | 0, 0.03 |
| 818.2 | A | 95, -44.31 | 4, -0.62 | 1, -0.10 | 0, 0.02 |
| 820.7 | A | 96, -44.90 | 2, -0.33 | 1, -0.21 | 0, 0.02 |
| 821.9 | A | 97, -45.16 | 2, -0.24 | 1, -0.17 | 0, 0.02 |
| 824.8 | A | 95, -44.62 | 0, -0.07 | 2, -0.41 | 0, 0.02 |
| 854.3 | A | 97, -47.39 | 3, -0.43 | 0, 0.00 | 0, 0.01 |

For a small change of mass, or a mode that the element dominates, and unless the mode mixes with a near one of its own symmetry, a shift is close to ω[√(1 − s(1 − m/m′)) − 1], where m and m′ are the two masses and s is the element's share of the kinetic energy. That is exact for a diatomic molecule, and for any mode to first order in the change of mass. For the mode at 854 cm⁻¹ (A) with ¹⁸O that is 854.3 × [√(1 − 0.974 × 0.1111) − 1] = -47.55 cm⁻¹, against -47.39 from the whole matrix. The shifts are harmonic, and leave out the change of volume and the disorder of a mixture of isotopes.

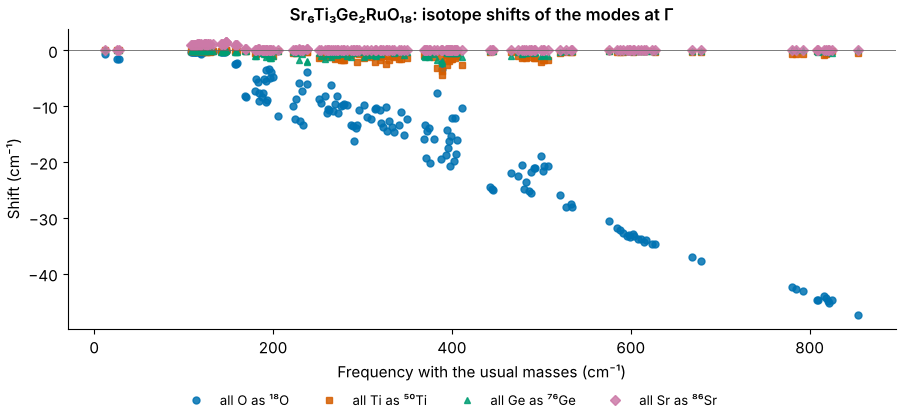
How far each real mode at Γ of ordering F1-1 (P1) moves when all atoms of one element are given another isotope's mass.
